# The electronic properties of each polymorph of K6Rb6Tl6Hg7Au7F32

The nominal charges in K6Rb6Tl6Hg7Au7F32 are K +1, Rb +1, Tl +1, Hg +1, Au +1 and F -1. A search with a learned interatomic potential found its low states, of which a few were chosen to stand for the rest. The states were relaxed in DFT (VASP 6.6.1, r²SCAN+rVV10, PAW, a cutoff of 600 eV, no spin-orbit coupling and no U), keeping their symmetry. They were picked by the potential's energies, as the lowest states of the close polymorphs and of some unlike ones, with samples of the orderings, so some low states are left out. The relaxations used a coarser k-mesh than the final energies and bands. Spins started parallel, so other magnetic orders weren't tried here. A structure is given by its space group, its conventional cell in Å and degrees, and one atom of each site, with its Wyckoff position and fractional coordinates. Wave vectors and meshes refer to the primitive cell that was calculated, which isn't always the one printed. An atom's neighbours are those within 1.2 times the distance of its nearest, with each distance scaled by the two atoms' covalent radii, and any within the sum of those radii.

The states, with their space group (at a looser tolerance than in the listed structures), their energy in meV per atom above the lowest in DFT and in the learned potential, their volume in Å³/atom, and their r²SCAN+rVV10 gap in eV:
F1-1 (one ordering of polymorph F1), P1: 0.0, 0.0, 18.90, metal
F1-27 (an ordering of polymorph F1), P1: +1.6, +2.0, 18.80, metal
F1-76 (an ordering of polymorph F1), P1: +3.6, +3.3, 18.93, metal
S103 (an ordered state), P1: +3.7, +4.1, 19.08, metal
S57 (an ordered state), P1: +4.0, +2.9, 19.05, metal
S82 (an ordered state), P1: +4.5, +3.6, 18.86, metal
S36 (an ordered state), P1: +4.7, +2.2, 18.89, metal
S95 (an ordered state), P1: +5.5, +3.9, 19.05, metal
S73 (an ordered state), P1: +5.9, +3.3, 19.23, metal
S48 (an ordered state), P1: +7.1, +2.6, 19.26, metal
S54 (an ordered state of polymorph S48), P1: +7.5, +2.8, 19.32, metal
S71 (an ordered state of polymorph S48), P1: +7.7, +3.3, 19.19, metal
F1-453 (an ordering of polymorph F1), P1: +8.4, +8.2, 18.85, metal
F1-SQS (a special quasirandom structure of polymorph F1), P1: +152.4, +158.4, 21.07, 0.06, not fully relaxed, spin-polarised

The polymorphs in DFT, with the static energy of the lowest state calculated for each, in meV per atom above the lowest of all and then against the competing mixture:
F1: 0.0, +83.8
S103: +3.7, +87.5
S57: +4.0, +87.8
S82: +4.5, +88.3
S36: +4.7, +88.5
S95: +5.5, +89.3
S73: +5.9, +89.7
S48: +7.1, +90.9
In static DFT K6Rb6Tl6Hg7Au7F32 lies 83.8 meV/atom above K3TlF6, HgF, TlF, KRb2TlF6 and HgAu7, which are DFT's lowest mixture of the solids that the potential put in a mixture at any temperature. With the potential's free energies shifted by DFT, the lowest polymorph with DFT and its free energy above the products in meV per atom are F1 at +84.2 at 100 K, F1 at +84.3 at 300 K, F1 at +84.0 at 450 K, F1 at +84.3 at 600 K and F1 at +91.4 at 900 K. On that basis, at 100, 300 and 450 K K6Rb6Tl6Hg7Au7F32 is unstable, and would split into HgAu7, HgF, K3TlF6, KRb2TlF6 and TlF; at 600 K it is unstable, and would split into Au, HgF, K3TlF6, KRb2TlF6, TlF and Hg gas; at 900 K it is unstable, and would split into Au, HgF, K3TlF6, KRb2TlF6, KTl3F6 and Hg gas.

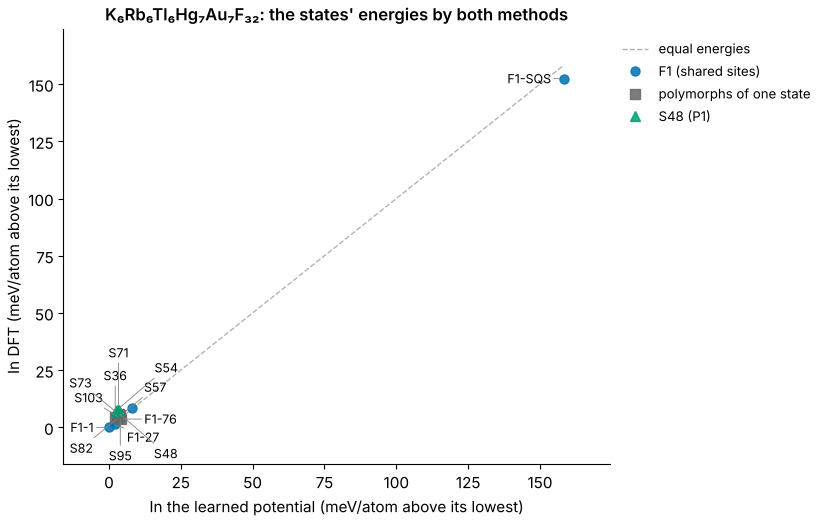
The static energies of the 14 states calculated in r²SCAN+rVV10 against the learned potential's, by polymorph. Both put F1-1 lowest. After a common shift the two differ by 2.6 meV/atom, as a root mean square.

## Each polymorph's properties

Each polymorph has its own properties, averaged over its own orderings and no others. An ordering's share is the potential's, for all the orderings that it stands for, times the Boltzmann factor of what DFT changes in the energy of its cell. Where one ordering's DFT energy is rough, its polymorph keeps the potential's shares, and DFT moves no weight. An error of 1 meV per atom in a large cell is several kT, so DFT's shares can fall on one ordering by chance, and the average under the potential's own shares follows in brackets. The spread is that over the orderings. The polymorphs' properties are for static structures, with no thermal expansion and no shift of the gap by vibrations.

Polymorph F1 at 100 K: F1-1 50%, F1-27 50%. That is 2.0 effective orderings, and DFT moved 47% of the weight.
volume: 18.85 Å³/atom, spread 0.05 (18.89)
share that is metallic: 1.00
r²SCAN+rVV10 gap: 0.000 eV
density of states at the Fermi level: 0.051 per eV and atom, spread 0.004 (0.048)

Polymorph F1 at 200 K: F1-27 88%, F1-1 12%. That is 1.3 effective orderings, and DFT moved 31% of the weight.
volume: 18.81 Å³/atom, spread 0.03 (18.84)
share that is metallic: 1.00
r²SCAN+rVV10 gap: 0.000 eV
density of states at the Fermi level: 0.054 per eV and atom, spread 0.002 (0.052)

Polymorph F1 at 300 K: F1-27 94%, F1-1 5.0%. That is 1.1 effective orderings, and DFT moved 12% of the weight.
volume: 18.80 Å³/atom, spread 0.02 (18.82)
share that is metallic: 1.00
r²SCAN+rVV10 gap: 0.000 eV
density of states at the Fermi level: 0.055 per eV and atom, spread 0.002 (0.054)

Polymorph F1 at 450 K: F1-27 94%, F1-76 3.3%, F1-1 2.2%. That is 1.1 effective orderings, and DFT moved 9.4% of the weight.
volume: 18.80 Å³/atom, spread 0.03 (18.82)
share that is metallic: 1.00
r²SCAN+rVV10 gap: 0.000 eV
density of states at the Fermi level: 0.055 per eV and atom, spread 0.001 (0.054)

Polymorph F1 at 600 K: F1-27 90%, F1-76 7.4%, F1-1 1.3%, F1-453 1.2%. That is 1.2 effective orderings, and DFT moved 11% of the weight.
volume: 18.81 Å³/atom, spread 0.04 (18.82)
share that is metallic: 1.00
r²SCAN+rVV10 gap: 0.000 eV
density of states at the Fermi level: 0.055 per eV and atom, spread 0.002 (0.054)

Polymorph F1 at 750 K: F1-27 82%, F1-76 12%, F1-453 4.9%. That is 1.4 effective orderings, and DFT moved 13% of the weight.
volume: 18.82 Å³/atom, spread 0.04 (18.83)
share that is metallic: 1.00
r²SCAN+rVV10 gap: 0.000 eV
density of states at the Fermi level: 0.054 per eV and atom, spread 0.002 (0.054)

Polymorph F1 at 900 K: F1-27 72%, F1-76 16%, F1-453 12%. That is 1.8 effective orderings, and DFT moved 14% of the weight.
volume: 18.82 Å³/atom, spread 0.05 (18.84)
share that is metallic: 1.00
r²SCAN+rVV10 gap: 0.000 eV
density of states at the Fermi level: 0.054 per eV and atom, spread 0.002 (0.054)

Polymorph F1 at 1050 K: F1-27 59%, F1-453 23%, F1-76 17%. That is 2.3 effective orderings, and DFT moved 13% of the weight.
volume: 18.83 Å³/atom, spread 0.05 (18.84)
share that is metallic: 1.00
r²SCAN+rVV10 gap: 0.000 eV
density of states at the Fermi level: 0.054 per eV and atom, spread 0.002 (0.054)

Polymorph F1 at 1200 K: F1-27 47%, F1-453 36%, F1-76 17%. That is 2.7 effective orderings, and DFT moved 11% of the weight.
volume: 18.84 Å³/atom, spread 0.05 (18.85)
share that is metallic: 1.00
r²SCAN+rVV10 gap: 0.000 eV
density of states at the Fermi level: 0.054 per eV and atom, spread 0.002 (0.054)

Polymorph F1 at 1500 K: F1-453 60%, F1-27 26%, F1-76 14%. That is 2.2 effective orderings, and DFT moved 6.6% of the weight.
volume: 18.85 Å³/atom, spread 0.04 (18.85)
share that is metallic: 1.00
r²SCAN+rVV10 gap: 0.000 eV
density of states at the Fermi level: 0.054 per eV and atom, spread 0.002 (0.054)

Polymorph F1 at 1800 K: F1-453 77%, F1-27 14%, F1-76 8.9%. That is 1.6 effective orderings, and DFT moved 3.3% of the weight.
volume: 18.85 Å³/atom, spread 0.03 (18.85)
share that is metallic: 1.00
r²SCAN+rVV10 gap: 0.000 eV
density of states at the Fermi level: 0.054 per eV and atom, spread 0.002 (0.054)

Polymorph S103, which is taken as one ordered structure:
volume: 19.08 Å³/atom
share that is metallic: 1.00
r²SCAN+rVV10 gap: 0.000 eV
density of states at the Fermi level: 0.056 per eV and atom

Polymorph S57, which is taken as one ordered structure:
volume: 19.05 Å³/atom
share that is metallic: 1.00
r²SCAN+rVV10 gap: 0.000 eV
density of states at the Fermi level: 0.039 per eV and atom

Polymorph S82, which is taken as one ordered structure:
volume: 18.86 Å³/atom
share that is metallic: 1.00
r²SCAN+rVV10 gap: 0.000 eV
density of states at the Fermi level: 0.082 per eV and atom

Polymorph S36, which is taken as one ordered structure:
volume: 18.89 Å³/atom
share that is metallic: 1.00
r²SCAN+rVV10 gap: 0.000 eV
density of states at the Fermi level: 0.060 per eV and atom

Polymorph S95, which is taken as one ordered structure:
volume: 19.05 Å³/atom
share that is metallic: 1.00
r²SCAN+rVV10 gap: 0.000 eV
density of states at the Fermi level: 0.040 per eV and atom

Polymorph S73, which is taken as one ordered structure:
volume: 19.23 Å³/atom
share that is metallic: 1.00
r²SCAN+rVV10 gap: 0.000 eV
density of states at the Fermi level: 0.050 per eV and atom

Polymorph S48 at 100 K, from its state S48 alone, its lowest in free energy:
volume: 19.26 Å³/atom
share that is metallic: 1.00
r²SCAN+rVV10 gap: 0.000 eV
density of states at the Fermi level: 0.071 per eV and atom

Polymorph S48 at 200 K, from its state S48 alone, its lowest in free energy:
volume: 19.26 Å³/atom
share that is metallic: 1.00
r²SCAN+rVV10 gap: 0.000 eV
density of states at the Fermi level: 0.071 per eV and atom

Polymorph S48 at 300 K, from its state S48 alone, its lowest in free energy:
volume: 19.26 Å³/atom
share that is metallic: 1.00
r²SCAN+rVV10 gap: 0.000 eV
density of states at the Fermi level: 0.071 per eV and atom

Polymorph S48 at 450 K, from its state S48 alone, its lowest in free energy:
volume: 19.26 Å³/atom
share that is metallic: 1.00
r²SCAN+rVV10 gap: 0.000 eV
density of states at the Fermi level: 0.071 per eV and atom

Polymorph S48 at 600 K, from its state S71 alone, its lowest in free energy:
volume: 19.19 Å³/atom
share that is metallic: 1.00
r²SCAN+rVV10 gap: 0.000 eV
density of states at the Fermi level: 0.069 per eV and atom

Polymorph S48 at 750 K, from its state S71 alone, its lowest in free energy:
volume: 19.19 Å³/atom
share that is metallic: 1.00
r²SCAN+rVV10 gap: 0.000 eV
density of states at the Fermi level: 0.069 per eV and atom

Polymorph S48 at 900 K, from its state S71 alone, its lowest in free energy:
volume: 19.19 Å³/atom
share that is metallic: 1.00
r²SCAN+rVV10 gap: 0.000 eV
density of states at the Fermi level: 0.069 per eV and atom

Polymorph S48 at 1050 K, from its state S71 alone, its lowest in free energy:
volume: 19.19 Å³/atom
share that is metallic: 1.00
r²SCAN+rVV10 gap: 0.000 eV
density of states at the Fermi level: 0.069 per eV and atom

Polymorph S48 at 1200 K, from its state S71 alone, its lowest in free energy:
volume: 19.19 Å³/atom
share that is metallic: 1.00
r²SCAN+rVV10 gap: 0.000 eV
density of states at the Fermi level: 0.069 per eV and atom

Polymorph S48 at 1500 K, from its state S71 alone, its lowest in free energy:
volume: 19.19 Å³/atom
share that is metallic: 1.00
r²SCAN+rVV10 gap: 0.000 eV
density of states at the Fermi level: 0.069 per eV and atom

Polymorph S48 at 1800 K, from its state S71 alone, its lowest in free energy:
volume: 19.19 Å³/atom
share that is metallic: 1.00
r²SCAN+rVV10 gap: 0.000 eV
density of states at the Fermi level: 0.069 per eV and atom

The average density of states at the Fermi level of polymorph F1 at 300 K, as each ordering's share times its value:
F1-27: 0.9435 × 0.055 = 0.0520
F1-1: 0.0499 × 0.048 = 0.0024
F1-76: 0.0066 × 0.050 = 0.0003
The sum is 0.0547 over shares of 1.0000, which gives 0.055 per eV and atom.

The average density of states at the Fermi level of polymorph F1 at 900 K, as each ordering's share times its value:
F1-27: 0.7160 × 0.055 = 0.0395
F1-76: 0.1559 × 0.050 = 0.0077
F1-453: 0.1214 × 0.055 = 0.0066
F1-1: 0.0067 × 0.048 = 0.0003
The sum is 0.0541 over shares of 1.0000, which gives 0.054 per eV and atom.

The mean density of states of polymorph F1 at 300 K, per eV and atom, every 0.2 eV from -8 eV, with each ordering's valence top or Fermi level at 0:
0.05 0.05 0.18 0.34 0.60 0.80 0.99 0.91 0.88 0.68 0.50 0.45 0.45 0.47 0.43 0.53 0.47 0.77 1.00 0.94 0.86 1.00 1.68 2.14 2.23 2.22 1.79 1.32 0.78 0.48 0.27 0.16 0.15 0.19 0.13 0.07 0.10 0.12 0.08 0.06 0.06 0.02 0.02 0.03 0.03 0.03 0.01 0.10 0.09 0.12 0.17 0.22 0.28 0.13 0.15 0.10 0.09 0.03 0.07 0.11 0.06 0.16 0.15 0.12 0.16 0.23 0.23 0.25 0.20 0.21 0.26 0.23 0.26 0.33 0.35 0.33 0.31 0.36 0.40 0.37 0.36 0.41 0.44 0.45 0.50 0.56 0.58

The mean density of states of polymorph F1 at 900 K, per eV and atom, every 0.2 eV from -8 eV, with each ordering's valence top or Fermi level at 0:
0.05 0.05 0.17 0.33 0.58 0.77 1.00 0.90 0.88 0.69 0.50 0.45 0.46 0.48 0.45 0.53 0.48 0.75 0.98 0.94 0.88 1.01 1.65 2.10 2.21 2.21 1.82 1.32 0.80 0.50 0.29 0.17 0.16 0.18 0.13 0.08 0.11 0.12 0.08 0.06 0.06 0.02 0.02 0.03 0.03 0.04 0.01 0.10 0.09 0.11 0.17 0.23 0.27 0.14 0.15 0.11 0.08 0.03 0.07 0.11 0.06 0.15 0.15 0.13 0.17 0.22 0.23 0.25 0.20 0.22 0.26 0.23 0.26 0.31 0.34 0.34 0.32 0.36 0.40 0.38 0.38 0.42 0.43 0.45 0.49 0.55 0.58

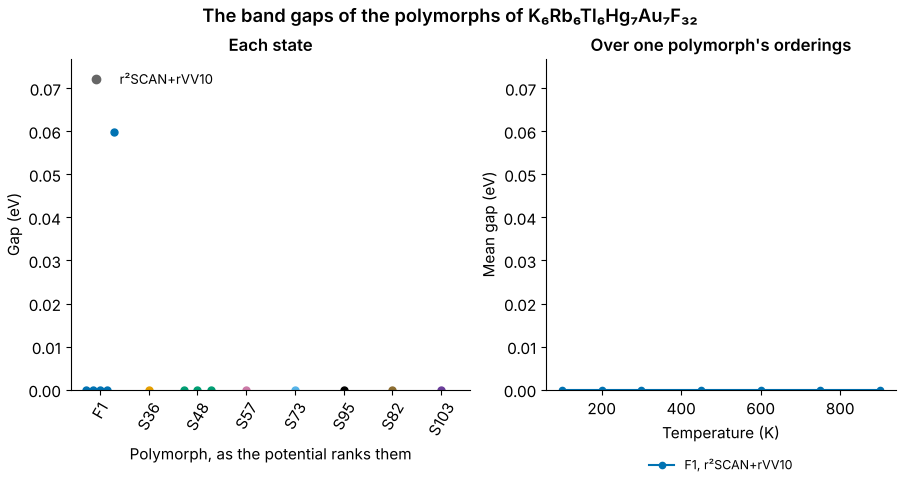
Left, the gaps of each polymorph's states that have DFT (a metal counts as 0); in r²SCAN+rVV10 F1 has 0.00 to 0.06 eV, counting the cell that began quasirandom. Right, each polymorph with shared sites averaged over its own static orderings alone, with their spread shaded. In r²SCAN+rVV10 F1 has 0.00 eV at 300 K and 0.00 at 900 K.

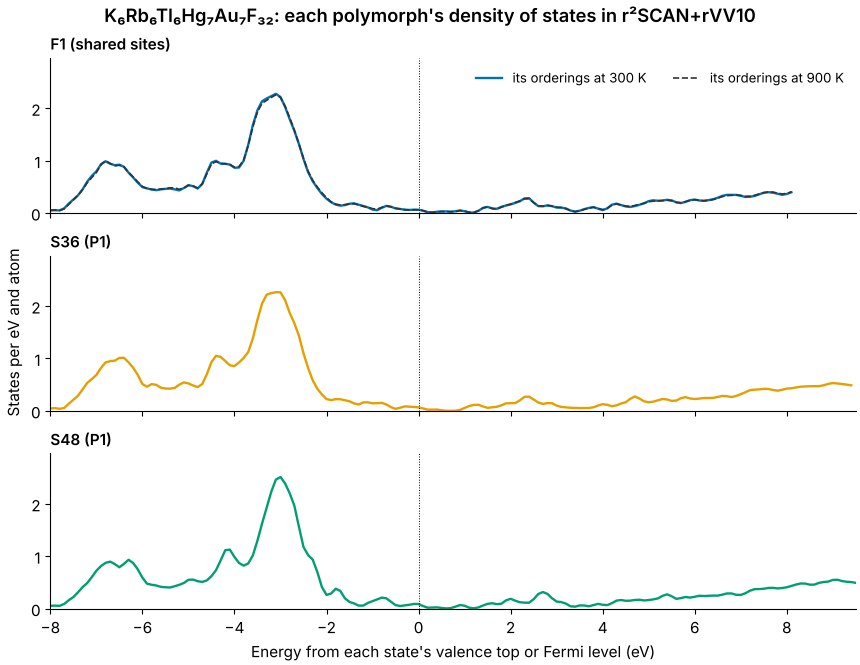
The density of states of F1, S36 and S48, the lowest 3 polymorphs in the potential at 300 K that have DFT. F1 is averaged over its own static orderings, as weighted at 300 and 900 K. Each state's valence top or Fermi level is put at 0, and each is smeared by 0.1 eV.
